# Local structure and the atoms' vibrations: Ba2Ge3Br16, polymorph S2

The nominal charges in Ba2Ge3Br16 are Ba +2, Ge +4 and Br -1.

The phonons here are calculated in the learned interatomic potential that was used for the structure search.

Total scattering and X-ray absorption fine structure see distances between atoms, blurred by vibration. Neighbours tend to move together, so the blur is less than their separate motions would give. For two atoms joined by the unit vector d, the mean square relative displacement is σ² = d·U₁·d + d·U₂·d − 2⟨(d·u₁)(d·u₂)⟩, where U is an atom's own mean square displacement and the last term is summed over all the phonons with their phases.

## Polymorph S2

The phonons are the learned potential's, from a supercell of 1176 atoms and a mesh of 10×8×4 wave vectors. Distances are those of its static structure, with no thermal expansion.

### Near contacts

Each row is a set of contacts that symmetry makes equal, in the first shell of its two elements. Two elements are listed if their shortest distance is within 1.25 times the larger of their nearest-neighbour distances. A shell ends at the widest gap in their distances that begins within 1.35 times the shortest. σ² is in Å². The last column is the share of the two atoms' separate motion at 300 K that their moving together removes.

| Pair | Length (Å) | In the primitive cell | σ² at 20 K | σ² at 100 K | σ² at 200 K | σ² at 300 K | σ² at 450 K | σ² at 600 K | Correlation |
| --- | --- | --- | --- | --- | --- | --- | --- | --- | --- |
| Ge–Br | 2.260 | 2 | 0.0014 | 0.0014 | 0.0017 | 0.0022 | 0.0030 | 0.0038 | 97% |
| Ge–Br | 2.260 | 2 | 0.0014 | 0.0014 | 0.0017 | 0.0022 | 0.0030 | 0.0038 | 97% |
| Ge–Br | 2.261 | 2 | 0.0014 | 0.0014 | 0.0017 | 0.0022 | 0.0030 | 0.0038 | 97% |
| Ge–Br | 2.263 | 2 | 0.0014 | 0.0014 | 0.0017 | 0.0022 | 0.0030 | 0.0039 | 97% |
| Ge–Br | 2.263 | 2 | 0.0014 | 0.0014 | 0.0017 | 0.0022 | 0.0030 | 0.0038 | 97% |
| Ge–Br | 2.265 | 2 | 0.0014 | 0.0014 | 0.0017 | 0.0022 | 0.0030 | 0.0039 | 97% |
| Ge–Br | 2.267 | 2 | 0.0014 | 0.0014 | 0.0017 | 0.0022 | 0.0030 | 0.0039 | 98% |
| Ge–Br | 2.268 | 2 | 0.0014 | 0.0014 | 0.0017 | 0.0022 | 0.0031 | 0.0039 | 97% |
| Ge–Br | 2.268 | 2 | 0.0014 | 0.0014 | 0.0017 | 0.0022 | 0.0031 | 0.0039 | 97% |
| Ge–Br | 2.272 | 2 | 0.0014 | 0.0014 | 0.0018 | 0.0022 | 0.0031 | 0.0040 | 97% |
| Ge–Br | 2.288 | 2 | 0.0015 | 0.0015 | 0.0019 | 0.0024 | 0.0033 | 0.0043 | 97% |
| Ge–Br | 2.289 | 2 | 0.0015 | 0.0015 | 0.0019 | 0.0024 | 0.0033 | 0.0043 | 97% |
| Ba–Br | 3.202 | 2 | 0.0030 | 0.0046 | 0.0081 | 0.0118 | 0.0174 | 0.0231 | 80% |
| Ba–Br | 3.202 | 2 | 0.0030 | 0.0046 | 0.0081 | 0.0118 | 0.0175 | 0.0232 | 80% |
| Ba–Br | 3.208 | 2 | 0.0030 | 0.0046 | 0.0081 | 0.0118 | 0.0174 | 0.0232 | 80% |
| Ba–Br | 3.208 | 2 | 0.0030 | 0.0046 | 0.0081 | 0.0118 | 0.0174 | 0.0231 | 80% |
| Ba–Br | 3.211 | 2 | 0.0031 | 0.0048 | 0.0085 | 0.0124 | 0.0183 | 0.0243 | 81% |
| Ba–Br | 3.212 | 2 | 0.0031 | 0.0048 | 0.0085 | 0.0124 | 0.0183 | 0.0243 | 80% |
| Ba–Br | 3.221 | 2 | 0.0030 | 0.0047 | 0.0084 | 0.0122 | 0.0181 | 0.0240 | 77% |
| Ba–Br | 3.221 | 2 | 0.0030 | 0.0047 | 0.0083 | 0.0121 | 0.0180 | 0.0239 | 77% |
| Ba–Br | 3.229 | 2 | 0.0031 | 0.0051 | 0.0091 | 0.0133 | 0.0197 | 0.0262 | 80% |
| Ba–Br | 3.230 | 2 | 0.0032 | 0.0051 | 0.0091 | 0.0134 | 0.0198 | 0.0263 | 80% |
| Ba–Br | 3.234 | 2 | 0.0032 | 0.0053 | 0.0094 | 0.0138 | 0.0204 | 0.0271 | 82% |
| Ba–Br | 3.234 | 2 | 0.0032 | 0.0053 | 0.0094 | 0.0137 | 0.0204 | 0.0271 | 82% |
| Ba–Br | 3.630 | 2 | 0.0064 | 0.0186 | 0.0361 | 0.0539 | 0.0806 | 0.1073 | 49% |
| Ba–Br | 3.634 | 2 | 0.0063 | 0.0184 | 0.0357 | 0.0532 | 0.0795 | 0.1059 | 48% |

Where a shell is narrow, a measurement sees its thermal σ² and the static variance of its lengths added together. By kind, and split at any gap of over 0.2 Å, these are:

| Pair | Contacts in the primitive cell | Mean length (Å) | Static variance (Å²) | Thermal σ² at 20 K (Å²) | At 300 K | Range of lengths (Å) | Range of σ² at 300 K |
| --- | --- | --- | --- | --- | --- | --- | --- |
| Ge–Br | 24 | 2.269 | 0.0001 | 0.0014 | 0.0022 | 2.260 to 2.289 | 0.0022 to 0.0024 |
| Ba–Br from 3.20 Å | 24 | 3.218 | 0.0001 | 0.0031 | 0.0125 | 3.202 to 3.234 | 0.0118 to 0.0138 |
| Ba–Br from 3.63 Å | 4 | 3.632 | 0.0000 | 0.0063 | 0.0535 | 3.630 to 3.634 | 0.0532 to 0.0539 |

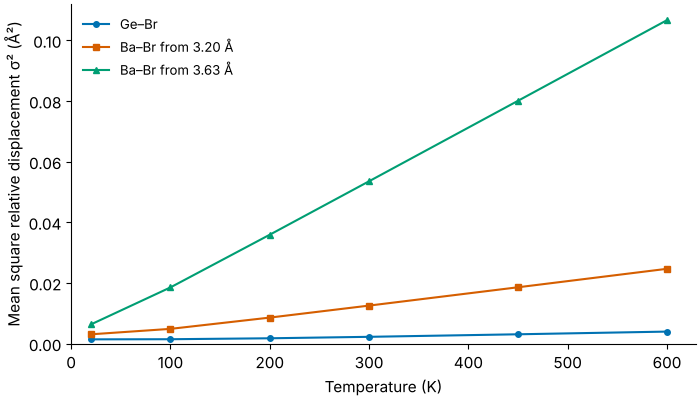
The mean σ² of each kind of near contact in S2. A stiff bond has a small value that rises slowly.

### Pair distribution

Every pair within 13.5 Å adds a Gaussian of variance σ² at its distance. With ρᵢⱼ(r) the pairs of two elements per Å and per atom, each counted from both of its atoms, ρ the atoms per Å³ and w an element's weight, G(r) = Σ wᵢ·wⱼ·ρᵢⱼ(r)/(⟨w⟩²·r) − 4πr·ρ. Here ρ = 1/36.625. For X-rays w is taken as the atomic number, and for neutrons it is the natural element's scattering length in pymatgen's table. At 300 K, in 1/Å²:

| r (Å) | X-rays | neutrons |
| --- | --- | --- |
| 1.20 | −0.41 | −0.41 |
| 1.30 | −0.45 | −0.45 |
| 1.40 | −0.48 | −0.48 |
| 1.50 | −0.51 | −0.51 |
| 1.60 | −0.55 | −0.55 |
| 1.70 | −0.58 | −0.58 |
| 1.80 | −0.62 | −0.62 |
| 1.90 | −0.65 | −0.65 |
| 2.00 | −0.69 | −0.69 |
| 2.10 | −0.71 | −0.71 |
| 2.20 | 0.55 | 1.11 |
| 2.30 | 1.98 | 3.15 |
| 2.40 | −0.74 | −0.70 |
| 2.50 | −0.86 | −0.86 |
| 2.60 | −0.89 | −0.89 |
| 2.70 | −0.93 | −0.93 |
| 2.80 | −0.96 | −0.96 |
| 2.90 | −0.95 | −0.97 |
| 3.00 | −0.70 | −0.85 |
| 3.10 | 0.12 | −0.43 |
| 3.20 | 0.91 | 0.00 |
| 3.30 | 0.58 | −0.11 |
| 3.40 | −0.11 | −0.34 |
| 3.50 | −0.06 | −0.08 |
| 3.60 | 0.77 | 0.85 |
| 3.70 | 1.47 | 1.64 |
| 3.80 | 1.14 | 1.31 |
| 3.90 | 0.55 | 0.70 |
| 4.00 | 0.30 | 0.47 |
| 4.10 | 0.14 | 0.32 |
| 4.20 | −0.07 | 0.11 |
| 4.30 | −0.26 | −0.09 |
| 4.40 | −0.38 | −0.21 |
| 4.50 | −0.41 | −0.25 |
| 4.60 | −0.37 | −0.25 |
| 4.70 | −0.24 | −0.24 |
| 4.80 | −0.02 | −0.23 |
| 4.90 | 0.20 | −0.20 |
| 5.00 | 0.25 | −0.19 |
| 5.10 | 0.09 | −0.20 |
| 5.20 | −0.12 | −0.21 |
| 5.30 | −0.24 | −0.19 |
| 5.40 | −0.25 | −0.13 |
| 5.50 | −0.21 | −0.03 |
| 5.60 | −0.15 | 0.06 |
| 5.70 | −0.11 | 0.09 |
| 5.80 | −0.08 | 0.06 |
| 5.90 | −0.05 | 0.00 |
| 6.00 | −0.03 | −0.06 |
| 6.10 | −0.04 | −0.10 |
| 6.20 | −0.07 | −0.11 |
| 6.30 | −0.10 | −0.09 |
| 6.40 | −0.14 | −0.08 |
| 6.50 | −0.17 | −0.09 |
| 6.60 | −0.15 | −0.05 |
| 6.70 | −0.07 | 0.05 |
| 6.80 | 0.05 | 0.19 |
| 6.90 | 0.19 | 0.35 |
| 7.00 | 0.34 | 0.51 |
| 7.10 | 0.49 | 0.66 |
| 7.20 | 0.61 | 0.74 |
| 7.30 | 0.64 | 0.72 |
| 7.40 | 0.56 | 0.59 |
| 7.50 | 0.41 | 0.38 |
| 7.60 | 0.26 | 0.18 |
| 7.70 | 0.15 | 0.02 |
| 7.80 | 0.07 | −0.09 |
| 7.90 | −0.01 | −0.19 |
| 8.00 | −0.13 | −0.29 |

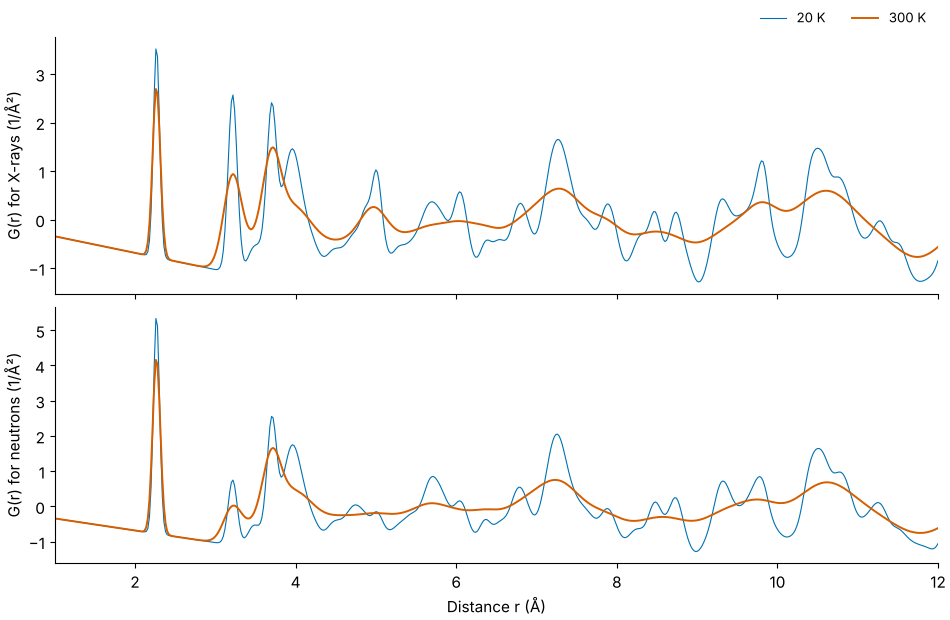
The reduced pair distribution function of S2 at 20 and 300 K, weighted for X-rays and for neutrons. The peaks' widths come from harmonic vibration alone, with no instrument's blur.

### Kinetic energies and isotopes

An atom's kinetic energy K is half of its share of every mode's energy, and its mean force constant is its mass times its mean square angular frequency. K exceeds the classical 3kT/2 by an amount that, when hot, goes as the force constant over the mass, so among one element's sites the stiffest draws the heavy isotopes most. Modes too soft to count elsewhere are given their classical energy here. For a nominal isotope one unit heavier than the element's mean mass m, whether or not it has one, ln β = (K/kT − 3/2)/(m + 1), to first order in the mass. For the first site below at 300 K that is (43.883/25.852 − 1.5)/(72.63 + 1) = 2.68×10⁻³. Between two phases at equilibrium the difference of their 1000 ln β is the vibrational part of the fractionation, per thousand. In the heaviest elements the nucleus's size matters more.

| Element | Atoms | Nearest neighbour (Å) | K at 20 K (meV) | K at 300 K | K at 600 K | Force constant (N/m) | 1000 ln β at 300 K | At 600 K |
| --- | --- | --- | --- | --- | --- | --- | --- | --- |
| Ge | 2 | 2.260 | 21.838 | 43.883 | 80.186 | 306 | 2.68 | 0.69 |
| Ge | 2 | 2.260 | 21.803 | 43.870 | 80.179 | 305 | 2.68 | 0.69 |
| Ge | 2 | 2.267 | 21.736 | 43.849 | 80.168 | 304 | 2.66 | 0.69 |
| Br | 2 | 2.260 | 9.792 | 40.207 | 78.286 | 93 | 0.68 | 0.17 |
| Br | 2 | 2.261 | 10.019 | 40.243 | 78.305 | 96 | 0.70 | 0.18 |
| Br | 2 | 2.289 | 10.089 | 40.173 | 78.267 | 91 | 0.67 | 0.17 |
| Br | 2 | 3.202 | 8.410 | 39.436 | 77.886 | 42 | 0.31 | 0.08 |
| Br | 2 | 2.263 | 9.966 | 40.233 | 78.299 | 95 | 0.70 | 0.18 |
| Br | 2 | 3.208 | 8.592 | 39.461 | 77.899 | 43 | 0.33 | 0.08 |
| Br | 2 | 2.265 | 9.955 | 40.211 | 78.288 | 93 | 0.69 | 0.18 |
| Br | 2 | 2.288 | 10.102 | 40.175 | 78.268 | 91 | 0.67 | 0.17 |
| Br | 2 | 2.263 | 9.862 | 40.212 | 78.289 | 93 | 0.69 | 0.18 |
| Br | 2 | 3.208 | 8.596 | 39.462 | 77.899 | 44 | 0.33 | 0.08 |
| Br | 2 | 3.202 | 8.413 | 39.436 | 77.886 | 42 | 0.31 | 0.08 |
| Br | 2 | 2.267 | 9.921 | 40.206 | 78.285 | 93 | 0.68 | 0.17 |
| Br | 2 | 2.268 | 10.139 | 40.216 | 78.290 | 94 | 0.69 | 0.18 |
| Br | 2 | 2.272 | 9.698 | 40.173 | 78.268 | 91 | 0.67 | 0.17 |
| Br | 2 | 2.268 | 10.079 | 40.209 | 78.287 | 93 | 0.68 | 0.17 |
| Br | 2 | 2.260 | 10.063 | 40.234 | 78.300 | 95 | 0.70 | 0.18 |
| Ba | 2 | 3.202 | 7.961 | 39.420 | 77.878 | 70 | 0.18 | 0.05 |
| Ba | 2 | 3.202 | 7.959 | 39.420 | 77.878 | 70 | 0.18 | 0.05 |

## Limits

As a test, six supercells were drawn from the harmonic phonons' own distribution of displacements, with zero-point motion. This is the rms force that the harmonic constants miss in them, as a share of the whole, at the first of 100, 300 and 600 K where it passes 40%. The test's supercell is smaller than the phonons', and has harmonic constants of its own. A large share need not shift an element's mean frequency much.

| T (K) | All atoms of S2 | Ge | Br | Ba |
| --- | --- | --- | --- | --- |
| 300 | 43% | 32% | 49% | 37% |

The motion is harmonic, so the peaks are symmetric. These values have no error bar of their own. In S2 43% of the rms force at 300 K isn't harmonic, so its values at that temperature and above are rough. No separate long-range electric term is added to the phonons, so the splitting of longitudinal from transverse optical modes is missing at Γ and rough near it.
